# Bound pairs of defects: Ra2HoIn2I13, polymorph S1

The nominal charges in Ra2HoIn2I13 are Ra +2, Ho +3, In +3 and I -1.

Defects of opposite charge attract, and two antisites that undo each other can sit side by side. So the cheapest neutral exchanges or pairs of vacancies were put in one cell and relaxed, the first on its chosen site and the second on the nearest site of its kind. A vacancy near its own interstitial wasn't tried. Such a pair may heal, but where it doesn't it can be much cheaper than the two apart. Such a cell is neutral, but its dipole still meets its images. That is taken away as for two point charges, of the size that the two have when apart, in the static permittivity, and half of it joins the error bar, taken at their nominal charges if those are larger.

The supercell of 72 atoms, the settings of VASP's r²SCAN+rVV10, the formation energy and the crystal's chemical potentials are those of the native point defects. There the perfect cell's energy was −2178.7584 eV, and HSE06's band edges gave E_v = 0.695 eV and a gap of 3.15 eV.

## The Ho-on-In antisite with the In-on-Ho antisite

The two sites are 6.35 Å apart in the perfect crystal. VASP printed this energy after each step of the relaxation, in eV, and then these last iterations.

```
   1 F= -.21776436E+04 E0= -.21776436E+04  d E =-.298895E-27
   1 F= -.21778630E+04 E0= -.21778630E+04  d E =-.217786E+04
   2 F= -.21780302E+04 E0= -.21780302E+04  d E =-.217803E+04
   3 F= -.21780686E+04 E0= -.21780686E+04  d E =-.217807E+04
   4 F= -.21781159E+04 E0= -.21781159E+04  d E =-.217812E+04
   5 F= -.21781288E+04 E0= -.21781288E+04  d E =-.217813E+04
   6 F= -.21781492E+04 E0= -.21781492E+04  d E =-.217815E+04
   7 F= -.21781570E+04 E0= -.21781570E+04  d E =-.217816E+04
   8 F= -.21781652E+04 E0= -.21781652E+04  d E =-.217817E+04
   9 F= -.21781693E+04 E0= -.21781693E+04  d E =-.217817E+04
  10 F= -.21781740E+04 E0= -.21781740E+04  d E =-.217817E+04
  11 F= -.21781783E+04 E0= -.21781783E+04  d E =-.217818E+04
  12 F= -.21781813E+04 E0= -.21781813E+04  d E =-.217818E+04
  13 F= -.21781837E+04 E0= -.21781837E+04  d E =-.217818E+04
   1 F= -.21781854E+04 E0= -.21781854E+04  d E =-.252820E-11

       N       E                     dE             d eps       ncg     rms          rms(c)
DAV:   1    -0.217818541665E+04   -0.21782E+04   -0.26344E-04   336   0.762E-02    0.381E-02
DAV:   2    -0.217818542678E+04   -0.10128E-04   -0.10184E-04   352   0.592E-02    0.246E-02
DAV:   3    -0.217818543237E+04   -0.55944E-05   -0.56084E-05   352   0.366E-02
   1 F= -.21781854E+04 E0= -.21781854E+04  d E =-.252820E-11

  free  energy   TOTEN  =     -2178.18543237 eV
  energy  without entropy=    -2178.18543237  energy(sigma->0) =    -2178.18543237
```

With the other k-point the same atoms gave this.

```
   1 F= -.21781775E+04 E0= -.21781775E+04  d E =-.716073E-24
```

Among the native defects, the two relaxed states gave these values.

| State | E_defect − E_perfect (eV) | Far atoms' constant (V) | E_corr (eV) | E_f against the pure elements, at E_F = 0 (eV) |
|---|---|---|---|---|
| Ho-on-In antisite at 0 | −13.702 | 0.000 | 0.000 | −3.29 |
| In-on-Ho antisite at 0 | 14.293 | 0.000 | 0.000 | 3.88 |

The pair's cell lies −2178.1854 − (−2178.7584) = 0.573 eV from the perfect one, and its largest force ended at 0.021 eV/Å. The relaxation and the second sampling of k took 58 min of wall time on 16 CPU cores. Far apart the two are cheapest at charges 0 and 0, where they cost (−13.702) + (0.000) + (14.293) + (0.000) = 0.590 eV, counting each one's difference and its correction. Their binding energy is 0.590 − (0.573) = 0.02 ± 0.01 eV, where a positive value means that they attract. The error bar covers the k-points, the corrections and the three relaxations, and leaves out strain between images and the functional. An exchange adds and removes nothing, so the pair costs 0.57 eV under any conditions.

## The Ho-on-Ra antisite with the Ra-on-Ho antisite

The two sites are 4.50 Å apart in the perfect crystal. VASP printed this energy after each step of the relaxation, in eV, and then these last iterations.

```
   1 F= -.21713760E+04 E0= -.21713760E+04  d E =-.219316E-20
   1 F= -.21740843E+04 E0= -.21740843E+04  d E =-.217408E+04
   2 F= -.21750843E+04 E0= -.21750843E+04  d E =-.217508E+04
   3 F= -.21757365E+04 E0= -.21757365E+04  d E =-.217574E+04
   4 F= -.21761914E+04 E0= -.21761914E+04  d E =-.217619E+04
   5 F= -.21765012E+04 E0= -.21765012E+04  d E =-.217650E+04
   6 F= -.21766137E+04 E0= -.21766137E+04  d E =-.217661E+04
   7 F= -.21767211E+04 E0= -.21767211E+04  d E =-.217672E+04
   8 F= -.21767935E+04 E0= -.21767935E+04  d E =-.217679E+04
   9 F= -.21768400E+04 E0= -.21768400E+04  d E =-.217684E+04
  10 F= -.21768839E+04 E0= -.21768839E+04  d E =-.217688E+04
  11 F= -.21769148E+04 E0= -.21769148E+04  d E =-.217691E+04
  12 F= -.21769324E+04 E0= -.21769324E+04  d E =-.217693E+04
  13 F= -.21769475E+04 E0= -.21769475E+04  d E =-.217695E+04
  14 F= -.21769622E+04 E0= -.21769622E+04  d E =-.217696E+04
  15 F= -.21769733E+04 E0= -.21769733E+04  d E =-.217697E+04
  16 F= -.21769821E+04 E0= -.21769821E+04  d E =-.217698E+04
  17 F= -.21769899E+04 E0= -.21769899E+04  d E =-.217699E+04
  18 F= -.21769940E+04 E0= -.21769940E+04  d E =-.217699E+04
  19 F= -.21769969E+04 E0= -.21769969E+04  d E =-.217700E+04
  20 F= -.21769998E+04 E0= -.21769998E+04  d E =-.217700E+04
  21 F= -.21770020E+04 E0= -.21770020E+04  d E =-.217700E+04
  22 F= -.21770039E+04 E0= -.21770039E+04  d E =-.217700E+04
   1 F= -.21770056E+04 E0= -.21770056E+04  d E =-.387511E-38

       N       E                     dE             d eps       ncg     rms          rms(c)
...
DAV:   6    -0.217700620324E+04   -0.27502E-03   -0.72854E-03   920   0.205E-01    0.815E-01
DAV:   7    -0.217700580930E+04    0.39394E-03   -0.14587E-03   632   0.973E-02    0.819E-01
DAV:   8    -0.217700630879E+04   -0.49949E-03   -0.99205E-03   680   0.181E-01    0.668E-01
DAV:   9    -0.217700600340E+04    0.30539E-03   -0.34182E-03   752   0.149E-01    0.582E-01
DAV:  10    -0.217700569319E+04    0.31022E-03   -0.34539E-04   352   0.562E-02    0.465E-01
DAV:  11    -0.217700560445E+04    0.88739E-04   -0.15834E-04   328   0.670E-02
   1 F= -.21770056E+04 E0= -.21770056E+04  d E =-.387511E-38

  free  energy   TOTEN  =     -2177.00560445 eV
  energy  without entropy=    -2177.00560445  energy(sigma->0) =    -2177.00560445
```

With the other k-point the same atoms gave this.

```
   1 F= -.21769902E+04 E0= -.21769902E+04  d E =-.390930E-29
```

Among the native defects, the two relaxed states gave these values.

| State | E_defect − E_perfect (eV) | Far atoms' constant (V) | E_corr (eV) | E_f against the pure elements, at E_F = 0 (eV) |
|---|---|---|---|---|
| Ho-on-Ra antisite at +1 | 30.463 | 0.073 | 0.118 | −0.16 |
| Ra-on-Ho antisite at −1 | −28.040 | −0.081 | 0.111 | 2.81 |

The pair's cell lies −2177.0056 − (−2178.7584) = 1.753 eV from the perfect one, and its largest force ended at 0.027 eV/Å. The relaxation and the second sampling of k took 63 min of wall time on 16 CPU cores. Far apart the two are cheapest at charges +1 and −1, where they cost (30.463) + (0.118) + (−28.040) + (0.111) = 2.652 eV, counting each one's difference and its correction. Two such point charges attract by 0.498 eV among their images and by 0.477 eV alone, so +0.021 eV is added to the pair's cell. Their binding energy is 2.652 − (1.774) = 0.88 ± 0.11 eV, where a positive value means that they attract. The error bar covers the k-points, the corrections and the three relaxations, and leaves out strain between images and the functional. An exchange adds and removes nothing, so the pair costs 1.77 eV under any conditions.

At the undoped crystal's Fermi level at 600 K a lone defect can take another charge. In their lowest charges there, the two cost 2.14 eV when I-rich and 2.65 eV when I-poor, so against those the neutral pair is bound by 0.37 and 0.88 eV. A charged pair wasn't tried, and could bind more.

## The In-on-Ra antisite with the Ra-on-In antisite

The two sites are 4.54 Å apart in the perfect crystal. VASP printed this energy after each step of the relaxation, in eV, and then these last iterations.

```
   1 F= -.21694924E+04 E0= -.21694895E+04  d E =-.588285E-02
   1 F= -.21726146E+04 E0= -.21726127E+04  d E =-.217261E+04
   2 F= -.21737684E+04 E0= -.21737668E+04  d E =-.217377E+04
   3 F= -.21744970E+04 E0= -.21744948E+04  d E =-.217450E+04
   4 F= -.21749882E+04 E0= -.21749873E+04  d E =-.217499E+04
   5 F= -.21752728E+04 E0= -.21752727E+04  d E =-.217527E+04
   6 F= -.21754271E+04 E0= -.21754271E+04  d E =-.217543E+04
   7 F= -.21757386E+04 E0= -.21757386E+04  d E =-.217574E+04
   8 F= -.21759485E+04 E0= -.21759485E+04  d E =-.217595E+04
   9 F= -.21761205E+04 E0= -.21761205E+04  d E =-.217612E+04
  10 F= -.21763047E+04 E0= -.21763047E+04  d E =-.217630E+04
  11 F= -.21763713E+04 E0= -.21763713E+04  d E =-.217637E+04
  12 F= -.21764759E+04 E0= -.21764759E+04  d E =-.217648E+04
  13 F= -.21765009E+04 E0= -.21765009E+04  d E =-.217650E+04
  14 F= -.21766080E+04 E0= -.21766080E+04  d E =-.217661E+04
  15 F= -.21766558E+04 E0= -.21766558E+04  d E =-.217666E+04
  16 F= -.21767046E+04 E0= -.21767046E+04  d E =-.217670E+04
  17 F= -.21767330E+04 E0= -.21767330E+04  d E =-.217673E+04
  18 F= -.21767712E+04 E0= -.21767712E+04  d E =-.217677E+04
  19 F= -.21767843E+04 E0= -.21767843E+04  d E =-.217678E+04
  20 F= -.21767991E+04 E0= -.21767991E+04  d E =-.217680E+04
  21 F= -.21768394E+04 E0= -.21768394E+04  d E =-.217684E+04
  22 F= -.21768528E+04 E0= -.21768528E+04  d E =-.217685E+04
  23 F= -.21768673E+04 E0= -.21768673E+04  d E =-.217687E+04
  24 F= -.21768887E+04 E0= -.21768887E+04  d E =-.217689E+04
  25 F= -.21769080E+04 E0= -.21769080E+04  d E =-.217691E+04
  26 F= -.21769265E+04 E0= -.21769265E+04  d E =-.217693E+04
  27 F= -.21769395E+04 E0= -.21769395E+04  d E =-.217694E+04
  28 F= -.21769573E+04 E0= -.21769573E+04  d E =-.217696E+04
  29 F= -.21769727E+04 E0= -.21769727E+04  d E =-.217697E+04
  30 F= -.21769836E+04 E0= -.21769836E+04  d E =-.217698E+04
  31 F= -.21769935E+04 E0= -.21769935E+04  d E =-.217699E+04
  32 F= -.21769960E+04 E0= -.21769960E+04  d E =-.217700E+04
  33 F= -.21770038E+04 E0= -.21770038E+04  d E =-.217700E+04
  34 F= -.21770110E+04 E0= -.21770110E+04  d E =-.217701E+04
  35 F= -.21770170E+04 E0= -.21770170E+04  d E =-.217702E+04
  36 F= -.21770231E+04 E0= -.21770231E+04  d E =-.217702E+04
  37 F= -.21770275E+04 E0= -.21770275E+04  d E =-.217703E+04
  38 F= -.21770318E+04 E0= -.21770318E+04  d E =-.217703E+04
  39 F= -.21770364E+04 E0= -.21770364E+04  d E =-.217704E+04
  40 F= -.21770390E+04 E0= -.21770390E+04  d E =-.217704E+04
  41 F= -.21770409E+04 E0= -.21770409E+04  d E =-.217704E+04
  42 F= -.21770437E+04 E0= -.21770437E+04  d E =-.217704E+04
   1 F= -.21770457E+04 E0= -.21770457E+04  d E =-.945219E-28

       N       E                     dE             d eps       ncg     rms          rms(c)
...
DAV:   7    -0.217704631251E+04    0.35031E-03   -0.93944E-04   608   0.101E-01    0.857E-01
DAV:   8    -0.217704534261E+04    0.96991E-03   -0.45027E-03   664   0.151E-01    0.386E-01
DAV:   9    -0.217704654693E+04   -0.12043E-02   -0.98474E-03   752   0.136E-01    0.722E-01
DAV:  10    -0.217704596076E+04    0.58617E-03   -0.90336E-04   568   0.960E-02    0.631E-01
DAV:  11    -0.217704567586E+04    0.28490E-03   -0.83290E-04   584   0.602E-02    0.491E-01
DAV:  12    -0.217704574293E+04   -0.67066E-04   -0.13074E-04   328   0.420E-02
   1 F= -.21770457E+04 E0= -.21770457E+04  d E =-.945219E-28

  free  energy   TOTEN  =     -2177.04574293 eV
  energy  without entropy=    -2177.04574293  energy(sigma->0) =    -2177.04574293
```

With the other k-point the same atoms gave this.

```
   1 F= -.21770145E+04 E0= -.21770145E+04  d E =-.522366E-20
```

Among the native defects, the two relaxed states gave these values.

| State | E_defect − E_perfect (eV) | Far atoms' constant (V) | E_corr (eV) | E_f against the pure elements, at E_F = 0 (eV) |
|---|---|---|---|---|
| In-on-Ra antisite at +1 | 45.217 | 0.036 | 0.155 | 4.22 |
| Ra-on-In antisite at −1 | −42.691 | −0.034 | 0.158 | −1.38 |

The pair's cell lies −2177.0457 − (−2178.7584) = 1.713 eV from the perfect one, and its largest force ended at 0.037 eV/Å. The relaxation and the second sampling of k took 158 min of wall time on 16 CPU cores. Far apart the two are cheapest at charges +1 and −1, where they cost (45.217) + (0.155) + (−42.691) + (0.158) = 2.839 eV, counting each one's difference and its correction. Two such point charges attract by 0.503 eV among their images and by 0.478 eV alone, so +0.024 eV is added to the pair's cell. Their binding energy is 2.839 − (1.737) = 1.10 ± 0.12 eV, where a positive value means that they attract. The error bar covers the k-points, the corrections and the three relaxations, and leaves out strain between images and the functional. An exchange adds and removes nothing, so the pair costs 1.74 eV under any conditions.

At the undoped crystal's Fermi level at 600 K a lone defect can take another charge. In their lowest charges there, the two cost 2.67 eV when I-rich and 1.82 eV when I-poor, so against those the neutral pair is bound by 0.93 and 0.08 eV. A charged pair wasn't tried, and could bind more.

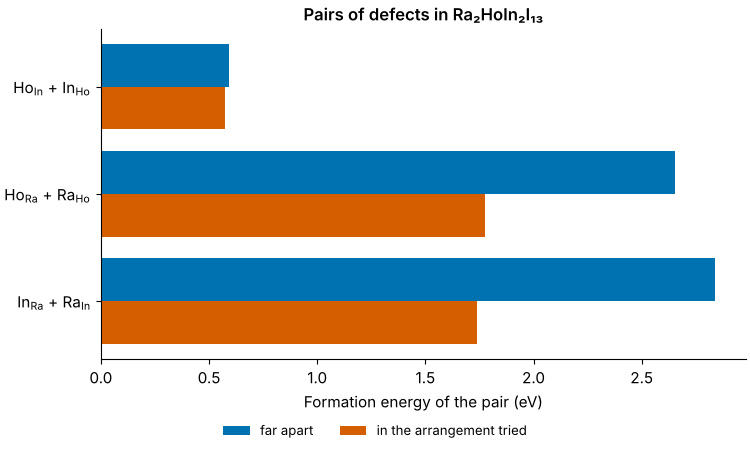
Each neutral pair's formation energy with its two defects far apart, and with the second on the nearest site of its kind to the first one's chosen site, which needn't be the closest pair in the crystal. The difference is their binding energy. A subscript is the site.

One arrangement of each pair was tried: the first defect on its chosen site, and the second on the nearest to that, which needn't be its own best. Another may bind more strongly.
